# Powder patterns and thermal motion: Eu3LuMg, polymorph F3

DFT here is VASP in r²SCAN+rVV10.

Eu3LuMg is treated as an alloy, with no charges.

The phonons here are calculated in the learned interatomic potential that was used for the structure search.

A powder pattern is how a laboratory would recognise the phase. The lines' places follow from the cell by Bragg's law, λ = 2d sin θ, and their strengths from the structure factor F = Σ f·exp(−2π² g·U·g)·exp(2πi g·r), summed over the atoms. Here g is the reciprocal vector of length 1/d, r an atom's place, U its tensor of mean square displacements, and f its scattering strength. For X-rays f starts at the atomic number and falls with sin θ/λ, and for neutrons it's a fixed length, which doesn't grow with the atomic number. Both come from standard tables for neutral, natural atoms. The wavelength is set to λ = 1.5406 Å (copper Kα₁) throughout.

Polymorph F3's values are those of ordering F3-1 (Ama2, 30 atoms) alone. It stands for 100% of the weight at 300 K, which is its own and that of any other orderings that weren't calculated and are assigned to it. It is periodic, so disorder among the sites isn't included.

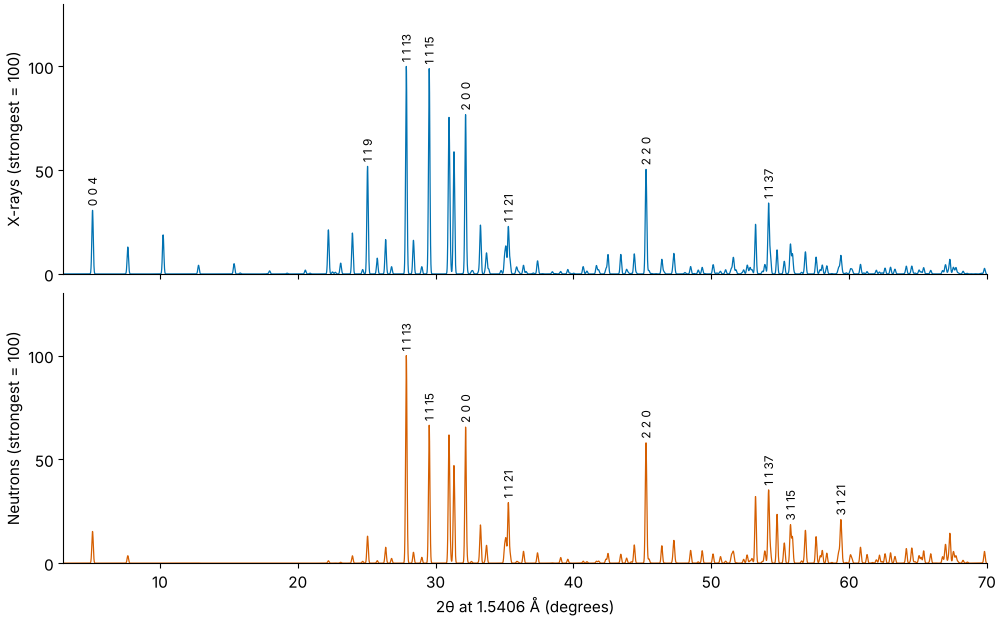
The calculated powder pattern of F3, for X-rays (top) and neutrons (bottom). Lines are given a full width of 0.12°, and some strong peaks are labelled, in the conventional cell of F3, by the reflection that adds the most at their top.

## Polymorph F3

DFT's static cell, in Ama2, has a = 5.544, b = 5.762 and c = 68.325 Å, with α = 90.0°, β = 90.0° and γ = 90.0°. The thermal strain comes from the learned potential's phonons in twelve strained cells. To first order it is the elastic compliance times Σ E·γ/V, where E is a mode's energy with its zero-point part, γ its Grüneisen tensor and V the volume. At 300 K that gives 0.27%, 0.15% and 1.12% along a, b and c. The cell then has a = 5.559, b = 5.770 and c = 69.089 Å, with α = 90.0°, β = 90.0° and γ = 90.0°, which is 1.5% larger in volume. The fractional coordinates are left as DFT's.

### Thermal motion

An atom of mass m has U = Σ E·e·e*/(m·ω²), averaged over the mesh's wave vectors and summed over the branches, where E is a mode's energy with its zero-point part and e the atom's part of its eigenvector. These come from the learned potential's harmonic phonons, on a mesh of 16×14×2. A finite mesh misses a little of the longest waves' motion. At 300 K the distinct sites have the following, in Å², with B = 8π²U for the mean.

| Element and Wyckoff letter | x | y | z | Least U | Middle | Greatest | Mean U | B |
| --- | --- | --- | --- | --- | --- | --- | --- | --- |
| Mg b | 0.2500 | 0.2497 | 0.0077 | 0.0228 | 0.0279 | 0.0299 | 0.0269 | 2.12 |
| Mg b | 0.2500 | 0.1945 | 0.2460 | 0.0153 | 0.0180 | 0.0227 | 0.0187 | 1.47 |
| Mg b | 0.2500 | 0.1947 | 0.1480 | 0.0153 | 0.0179 | 0.0226 | 0.0186 | 1.47 |
| Eu b | 0.2500 | 0.7496 | 0.0369 | 0.0194 | 0.0202 | 0.0226 | 0.0207 | 1.64 |
| Eu b | 0.2500 | 0.7498 | 0.3574 | 0.0231 | 0.0238 | 0.0240 | 0.0236 | 1.87 |
| Eu b | 0.2500 | 0.2500 | 0.3978 | 0.0231 | 0.0239 | 0.0240 | 0.0237 | 1.87 |
| Eu b | 0.2500 | 0.2474 | 0.3171 | 0.0216 | 0.0232 | 0.0244 | 0.0231 | 1.82 |
| Eu b | 0.2500 | 0.2499 | 0.4784 | 0.0196 | 0.0204 | 0.0229 | 0.0210 | 1.66 |
| Eu b | 0.2500 | 0.7327 | 0.2769 | 0.0168 | 0.0205 | 0.0235 | 0.0203 | 1.60 |
| Eu b | 0.2500 | 0.7500 | 0.4383 | 0.0225 | 0.0233 | 0.0238 | 0.0232 | 1.83 |
| Eu b | 0.2500 | 0.7327 | 0.1171 | 0.0167 | 0.0201 | 0.0232 | 0.0200 | 1.58 |
| Eu b | 0.2500 | 0.2474 | 0.0769 | 0.0208 | 0.0221 | 0.0236 | 0.0222 | 1.75 |
| Lu b | 0.2500 | 0.6854 | 0.2228 | 0.0129 | 0.0130 | 0.0146 | 0.0135 | 1.07 |
| Lu b | 0.2500 | 0.6855 | 0.1712 | 0.0129 | 0.0130 | 0.0145 | 0.0135 | 1.06 |
| Lu b | 0.2500 | 0.1840 | 0.1970 | 0.0106 | 0.0117 | 0.0159 | 0.0127 | 1.01 |

| T (K) | Mean U of Mg | Mean U of Eu | Mean U of Lu |
| --- | --- | --- | --- |
| 0 | 0.0047 | 0.0022 | 0.0015 |
| 100 | 0.0085 | 0.0076 | 0.0046 |
| 200 | 0.0147 | 0.0147 | 0.0089 |
| 300 | 0.0214 | 0.0220 | 0.0132 |
| 400 | 0.0282 | 0.0292 | 0.0176 |
| 600 | 0.0419 | 0.0438 | 0.0264 |
| 900 | 0.0627 | 0.0657 | 0.0395 |

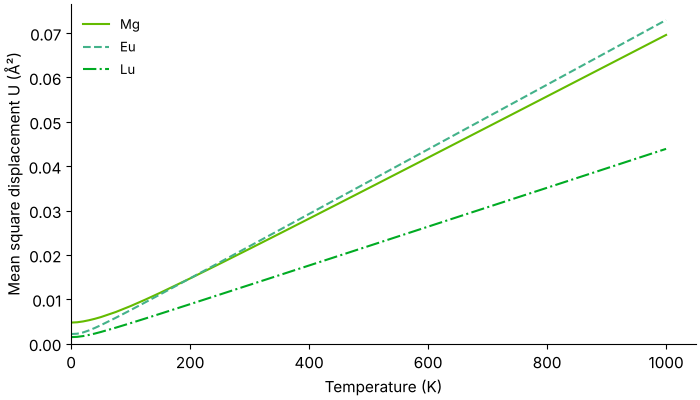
The harmonic mean square displacement along one direction in F3, averaged over directions and over each element's atoms. What remains at 0 K is zero-point motion.

### The strongest X-ray line, worked through

For 1 1 13, d = 3.1977 Å, so 2θ = 27.88° and sin θ/λ = 0.1564 per Å. Each element's sum is over its atoms in the calculated cell of 30, and holds their phases and thermal factors.

| Element | f (electrons) | Sum, real part | Imaginary part |
| --- | --- | --- | --- |
| Mg | 9.38 | −3.729 | −1.993 |
| Eu | 54.78 | −11.684 | −9.366 |
| Lu | 63.01 | 3.352 | 1.349 |

Adding f times each sum gives |F| = 644.0 electrons. The line's strength is |F|² times the number of equivalent reflections, 8, times the Lorentz and polarisation factor (1 + cos²2θ)/(sin²θ·cos θ) = 31.6. Neutrons have the same form without the factor 1 + cos²2θ.

### Lines

From 2θ = 3.1° to 70°, 133 distinct reflections reach 1% of the strongest for X-rays or for neutrons. Reflections that overlap are listed apart.

| h k l | d (Å) | 2θ (°) | Equivalents | X-ray F (electrons) | X-ray strength (strongest = 100) | Neutron F (fm) | Neutron strength (strongest = 100) |
| --- | --- | --- | --- | --- | --- | --- | --- |
| 0 0 4 | 17.2724 | 5.11 | 2 | 126.7 | 30.7 | 15.5 | 15.3 |
| 0 0 6 | 11.5149 | 7.67 | 2 | 123.8 | 13.0 | 11.2 | 3.6 |
| 0 0 8 | 8.6362 | 10.23 | 2 | 199.3 | 18.8 | 0.3 | 0.0 |
| 0 0 10 | 6.9089 | 12.80 | 2 | 118.0 | 4.2 | 2.6 | 0.1 |
| 0 0 12 | 5.7575 | 15.38 | 2 | 133.9 | 3.7 | 1.4 | 0.0 |
| 0 1 1 | 5.7501 | 15.40 | 4 | 56.4 | 1.3 | 0.9 | 0.0 |
| 0 0 14 | 4.9350 | 17.96 | 2 | 99.1 | 1.5 | 0.0 | 0.0 |
| 0 0 16 | 4.3181 | 20.55 | 2 | 127.3 | 1.9 | 3.2 | 0.0 |
| 1 1 1 | 3.9967 | 22.22 | 8 | 233.8 | 21.2 | 9.1 | 1.1 |
| 1 1 5 | 3.8452 | 23.11 | 8 | 114.0 | 4.7 | 5.5 | 0.4 |
| 1 1 7 | 3.7098 | 23.97 | 8 | 243.8 | 19.7 | 17.2 | 3.5 |
| 0 1 15 | 3.5997 | 24.71 | 4 | 116.8 | 2.1 | 12.4 | 0.9 |
| 1 1 9 | 3.5497 | 25.07 | 8 | 414.4 | 51.8 | 34.4 | 13.0 |
| 0 0 20 | 3.4545 | 25.77 | 2 | 326.8 | 7.6 | 21.4 | 1.2 |
| 1 1 11 | 3.3759 | 26.38 | 8 | 247.2 | 16.6 | 27.7 | 7.6 |
| 0 1 17 | 3.3227 | 26.81 | 4 | 163.5 | 3.5 | 21.6 | 2.3 |
| 1 1 13 | 3.1977 | 27.88 | 8 | 644.0 | 100.0 | 105.6 | 100.0 |
| 0 0 22 | 3.1404 | 28.40 | 2 | 528.7 | 16.2 | 49.2 | 5.2 |
| 0 1 19 | 3.0764 | 29.00 | 4 | 177.7 | 3.5 | 25.9 | 2.8 |
| 1 1 15 | 3.0216 | 29.54 | 8 | 681.1 | 98.9 | 90.9 | 66.4 |
| 0 2 0 | 2.8851 | 30.97 | 2 | 1202.6 | 69.6 | 177.3 | 57.8 |
| 0 0 24 | 2.8787 | 31.04 | 2 | 538.6 | 13.9 | 72.0 | 9.5 |
| 0 1 21 | 2.8580 | 31.27 | 4 | 158.7 | 2.4 | 24.2 | 2.1 |
| 1 1 17 | 2.8520 | 31.34 | 8 | 555.1 | 57.9 | 80.1 | 46.2 |
| 2 0 0 | 2.7795 | 32.18 | 2 | 1314.3 | 76.6 | 195.5 | 65.4 |
| 2 0 2 | 2.7705 | 32.29 | 4 | 121.4 | 1.3 | 17.6 | 1.1 |
| 2 0 4 | 2.7442 | 32.60 | 4 | 114.0 | 1.1 | 15.6 | 0.8 |
| 0 2 8 | 2.7364 | 32.70 | 4 | 126.3 | 1.4 | 2.3 | 0.0 |
| 2 0 6 | 2.7019 | 33.13 | 4 | 110.1 | 1.0 | 11.2 | 0.4 |
| 1 1 19 | 2.6917 | 33.26 | 8 | 377.3 | 23.5 | 53.4 | 18.4 |
| 0 1 23 | 2.6645 | 33.61 | 4 | 122.3 | 1.2 | 18.3 | 1.1 |
| 0 0 26 | 2.6573 | 33.70 | 2 | 491.3 | 9.7 | 73.0 | 8.4 |
| 2 0 8 | 2.6458 | 33.85 | 4 | 173.2 | 2.4 | 0.4 | 0.0 |
| 1 2 0 | 2.5608 | 35.01 | 4 | 325.7 | 7.8 | 50.3 | 7.4 |
| 1 2 2 | 2.5537 | 35.11 | 8 | 286.0 | 12.0 | 43.1 | 10.8 |
| 1 1 21 | 2.5418 | 35.28 | 8 | 394.2 | 22.6 | 70.8 | 28.9 |
| 1 2 4 | 2.5331 | 35.41 | 8 | 202.9 | 5.9 | 27.3 | 4.3 |
| 1 2 6 | 2.4997 | 35.90 | 8 | 131.9 | 2.4 | 12.2 | 0.8 |
| 0 0 28 | 2.4675 | 36.38 | 2 | 351.0 | 4.2 | 64.7 | 5.7 |
| 1 2 8 | 2.4551 | 36.57 | 8 | 92.5 | 1.1 | 2.6 | 0.0 |
| 1 1 23 | 2.4027 | 37.40 | 8 | 207.9 | 5.5 | 30.9 | 5.0 |
| 0 0 30 | 2.3030 | 39.08 | 2 | 192.3 | 1.1 | 47.3 | 2.7 |
| 1 1 25 | 2.2743 | 39.59 | 8 | 138.1 | 2.1 | 19.7 | 1.8 |
| 0 2 20 | 2.2144 | 40.71 | 4 | 258.5 | 3.5 | 20.6 | 0.9 |
| 2 1 15 | 2.2000 | 40.99 | 8 | 102.9 | 1.1 | 12.0 | 0.6 |
| 2 0 20 | 2.1655 | 41.67 | 4 | 282.7 | 4.0 | 20.6 | 0.9 |
| 0 0 32 | 2.1590 | 41.80 | 2 | 242.1 | 1.5 | 24.8 | 0.7 |
| 2 1 17 | 2.1319 | 42.36 | 8 | 143.4 | 2.0 | 20.8 | 1.8 |
| 0 2 22 | 2.1246 | 42.52 | 4 | 439.1 | 9.3 | 47.5 | 4.7 |
| 2 0 22 | 2.0814 | 43.44 | 4 | 452.7 | 9.4 | 46.5 | 4.3 |
| 2 1 19 | 2.0624 | 43.86 | 8 | 156.2 | 2.2 | 25.0 | 2.4 |
| 0 2 24 | 2.0378 | 44.42 | 4 | 470.8 | 9.6 | 67.7 | 8.8 |
| 2 2 0 | 2.0017 | 45.27 | 4 | 1035.7 | 44.7 | 168.5 | 52.5 |
| 2 0 24 | 1.9996 | 45.32 | 4 | 458.8 | 8.8 | 68.1 | 8.6 |
| 2 1 21 | 1.9926 | 45.48 | 8 | 140.3 | 1.6 | 23.4 | 2.0 |
| 0 2 26 | 1.9546 | 46.42 | 4 | 421.3 | 7.0 | 68.8 | 8.4 |
| 2 1 23 | 1.9234 | 47.22 | 8 | 109.0 | 0.9 | 17.7 | 1.1 |
| 2 0 26 | 1.9207 | 47.29 | 4 | 421.1 | 6.7 | 68.9 | 8.1 |
| 0 0 36 | 1.9192 | 47.33 | 2 | 408.2 | 3.1 | 61.1 | 3.2 |
| 0 2 28 | 1.8752 | 48.51 | 4 | 315.9 | 3.6 | 61.1 | 6.1 |
| 1 1 33 | 1.8552 | 49.06 | 8 | 121.2 | 1.0 | 8.4 | 0.2 |
| 2 0 28 | 1.8453 | 49.35 | 4 | 299.7 | 3.1 | 61.0 | 5.9 |
| 0 0 38 | 1.8181 | 50.13 | 2 | 436.8 | 3.2 | 73.7 | 4.2 |
| 1 3 1 | 1.8170 | 50.17 | 8 | 136.7 | 1.2 | 8.6 | 0.2 |
| 0 2 30 | 1.7999 | 50.68 | 4 | 186.3 | 1.1 | 45.3 | 3.1 |
| 1 3 7 | 1.7876 | 51.05 | 8 | 175.3 | 2.0 | 17.6 | 0.9 |
| 0 3 15 | 1.7749 | 51.44 | 4 | 219.8 | 1.5 | 27.3 | 1.1 |
| 2 0 30 | 1.7734 | 51.49 | 4 | 164.5 | 0.8 | 44.8 | 3.0 |
| 1 1 35 | 1.7705 | 51.58 | 8 | 259.8 | 4.2 | 33.1 | 3.3 |
| 1 3 9 | 1.7688 | 51.63 | 8 | 282.1 | 4.9 | 32.3 | 3.1 |
| 3 1 1 | 1.7637 | 51.79 | 8 | 179.5 | 2.0 | 8.7 | 0.2 |
| 1 3 11 | 1.7460 | 52.36 | 8 | 180.2 | 1.9 | 25.1 | 1.8 |
| 0 3 17 | 1.7385 | 52.60 | 4 | 317.5 | 3.0 | 49.7 | 3.5 |
| 3 1 7 | 1.7367 | 52.66 | 8 | 182.5 | 2.0 | 15.7 | 0.7 |
| 2 2 20 | 1.7319 | 52.82 | 8 | 227.4 | 3.0 | 19.8 | 1.1 |
| 0 0 40 | 1.7272 | 52.97 | 2 | 307.2 | 1.4 | 49.9 | 1.8 |
| 1 3 13 | 1.7199 | 53.22 | 8 | 567.2 | 18.6 | 102.4 | 29.5 |
| 3 1 9 | 1.7194 | 53.23 | 8 | 308.2 | 5.5 | 30.7 | 2.6 |
| 2 0 32 | 1.7051 | 53.71 | 4 | 216.5 | 1.3 | 23.9 | 0.8 |
| 0 3 19 | 1.7002 | 53.88 | 4 | 347.5 | 3.4 | 59.8 | 4.9 |
| 3 1 11 | 1.6985 | 53.94 | 8 | 181.7 | 1.8 | 24.3 | 1.6 |
| 1 1 37 | 1.6923 | 54.15 | 8 | 712.4 | 28.2 | 99.0 | 26.9 |
| 1 3 15 | 1.6908 | 54.21 | 8 | 397.8 | 8.8 | 66.7 | 12.2 |
| 2 2 22 | 1.6880 | 54.30 | 8 | 382.5 | 8.1 | 44.9 | 5.5 |
| 3 1 13 | 1.6744 | 54.78 | 8 | 463.1 | 11.6 | 93.5 | 23.5 |
| 0 3 21 | 1.6605 | 55.28 | 4 | 307.7 | 2.5 | 55.1 | 4.0 |
| 1 3 17 | 1.6593 | 55.32 | 8 | 275.2 | 4.0 | 49.4 | 6.5 |
| 3 1 15 | 1.6475 | 55.75 | 8 | 519.4 | 14.0 | 82.4 | 17.8 |
| 0 0 42 | 1.6450 | 55.84 | 2 | 344.2 | 1.5 | 69.0 | 3.1 |
| 2 2 24 | 1.6434 | 55.90 | 8 | 408.9 | 8.6 | 64.0 | 10.7 |
| 1 3 19 | 1.6259 | 56.56 | 8 | 124.3 | 0.8 | 20.4 | 1.1 |
| 1 1 39 | 1.6200 | 56.78 | 8 | 145.4 | 1.1 | 24.7 | 1.6 |
| 0 3 23 | 1.6198 | 56.79 | 4 | 232.6 | 1.3 | 40.5 | 2.1 |
| 3 1 17 | 1.6183 | 56.85 | 8 | 432.5 | 9.3 | 73.7 | 13.8 |
| 2 2 26 | 1.5988 | 57.60 | 8 | 367.2 | 6.5 | 64.9 | 10.5 |
| 0 2 36 | 1.5979 | 57.64 | 4 | 285.3 | 2.0 | 47.7 | 2.8 |
| 1 2 34 | 1.5918 | 57.88 | 8 | 152.1 | 1.1 | 15.6 | 0.6 |
| 1 3 21 | 1.5910 | 57.92 | 8 | 143.1 | 1.0 | 34.8 | 3.0 |
| 3 1 19 | 1.5873 | 58.06 | 8 | 300.3 | 4.3 | 49.8 | 6.1 |
| 2 0 36 | 1.5793 | 58.39 | 4 | 365.9 | 3.1 | 58.8 | 4.2 |
| 3 2 0 | 1.5591 | 59.22 | 4 | 258.9 | 1.5 | 46.6 | 2.6 |
| 3 2 2 | 1.5575 | 59.28 | 8 | 228.6 | 2.4 | 40.1 | 3.8 |
| 3 1 21 | 1.5548 | 59.40 | 8 | 315.2 | 4.5 | 65.6 | 10.2 |
| 2 2 28 | 1.5545 | 59.41 | 8 | 274.8 | 3.4 | 57.7 | 7.9 |
| 1 1 41 | 1.5531 | 59.47 | 8 | 161.1 | 1.2 | 42.9 | 4.3 |
| 3 2 4 | 1.5528 | 59.48 | 8 | 164.5 | 1.2 | 25.7 | 1.6 |
| 0 2 38 | 1.5382 | 60.10 | 4 | 303.1 | 2.0 | 56.3 | 3.7 |
| 1 2 36 | 1.5357 | 60.21 | 8 | 207.7 | 1.9 | 30.1 | 2.1 |
| 2 0 38 | 1.5215 | 60.83 | 4 | 392.2 | 3.3 | 70.8 | 5.7 |
| 3 1 23 | 1.5213 | 60.84 | 8 | 170.8 | 1.2 | 29.1 | 1.9 |
| 2 2 30 | 1.5108 | 61.31 | 8 | 162.6 | 1.1 | 42.9 | 4.2 |
| 2 3 15 | 1.4959 | 61.99 | 8 | 199.7 | 1.6 | 26.5 | 1.6 |
| 1 1 43 | 1.4911 | 62.21 | 8 | 151.4 | 0.9 | 41.8 | 3.9 |
| 1 2 38 | 1.4825 | 62.61 | 8 | 231.2 | 2.1 | 39.4 | 3.4 |
| 0 2 40 | 1.4820 | 62.64 | 4 | 190.0 | 0.7 | 32.5 | 1.2 |
| 2 3 17 | 1.4739 | 63.02 | 8 | 286.6 | 3.2 | 47.9 | 5.0 |
| 2 0 40 | 1.4671 | 63.35 | 4 | 278.0 | 1.5 | 48.2 | 2.5 |
| 2 3 19 | 1.4504 | 64.16 | 8 | 313.6 | 3.7 | 57.5 | 7.0 |
| 0 4 0 | 1.4425 | 64.55 | 2 | 604.1 | 3.4 | 112.4 | 6.6 |
| 0 4 2 | 1.4413 | 64.61 | 4 | 192.3 | 0.7 | 35.1 | 1.3 |
| 1 2 40 | 1.4319 | 65.09 | 8 | 216.3 | 1.7 | 40.5 | 3.4 |
| 0 2 42 | 1.4290 | 65.24 | 4 | 233.2 | 1.0 | 51.7 | 2.8 |
| 2 3 21 | 1.4255 | 65.42 | 8 | 278.5 | 2.8 | 53.1 | 5.8 |
| 2 0 42 | 1.4156 | 65.93 | 4 | 310.0 | 1.7 | 66.2 | 4.5 |
| 2 3 23 | 1.3995 | 66.79 | 8 | 211.7 | 1.6 | 39.1 | 3.1 |
| 1 4 0 | 1.3963 | 66.96 | 4 | 350.3 | 2.1 | 67.2 | 4.5 |
| 1 4 2 | 1.3952 | 67.03 | 8 | 301.0 | 3.1 | 56.4 | 6.3 |
| 1 4 4 | 1.3918 | 67.21 | 8 | 200.7 | 1.4 | 33.2 | 2.2 |
| 4 0 0 | 1.3898 | 67.32 | 2 | 892.8 | 6.8 | 168.5 | 14.0 |
| 2 2 36 | 1.3853 | 67.57 | 8 | 257.7 | 2.3 | 45.8 | 4.1 |
| 1 2 42 | 1.3840 | 67.64 | 8 | 172.8 | 1.0 | 33.8 | 2.2 |
| 0 0 50 | 1.3818 | 67.76 | 2 | 594.4 | 3.0 | 83.1 | 3.4 |
| 2 2 38 | 1.3458 | 69.83 | 8 | 274.2 | 2.4 | 54.1 | 5.5 |

## Limits

Texture, absorption, anomalous scattering and diffuse scattering are left out. Each ordering is periodic, so lines that come only from its order would be weaker, broader or absent in a disordered sample. The neutron pattern is the nuclei's alone, with no magnetic lines. Neutrons are strongly absorbed by natural Eu, and that absorption is left out.


DFT did not finish relaxing F3, so its peaks' angles, and their shifts in the learned potential's cell, are for a cell that isn't
  at DFT's minimum.